# Compression and biaxial strain: Bi3SbW3I32, polymorph S8

The nominal charges in Bi3SbW3I32 are Bi +3, Sb +5, W +6 and I -1.

## Compression and biaxial strain of Bi3SbW3I32, polymorph S8

The elastic constants hold for small strains. These calculations go further, to see how the crystal stiffens under pressure, which of its bonds give way, and what it would cost to hold it to a substrate. They also follow its gap.

### The set-up

The settings and the unstrained structure are those of the elastic constants: VASP with plane waves up to 600 eV and r²SCAN+rVV10, in a cell of 39 atoms with a 2×2×2 k-mesh. There is no spin polarisation or spin–orbit coupling. Normal stresses first have the finite basis's offset taken off, which the strained cells put at 0.056 GPa, with tension positive, times the unstrained volume over the cell's own. The unstrained cell keeps a stress of -0.013 -0.022 -0.007 -0.004 -0.001 -0.006 GPa, with tension positive and in the order xx, yy, zz, yz, xz, xy. All pressures, stresses and energies here are counted from the unstrained cell's. A gap is the least over the k-mesh and the two k-points at which an earlier k-mesh had its band edges, so an edge that moved elsewhere, or to another k-point that was equivalent before the strain, would be missed. The k-points are in the calculated cell's reciprocal vectors. A relaxation starts from a guess in the open learned potential PET-OMat, as far as that stays near the start, and DFT takes it to forces under 10 meV/Å, or 20 after eight points. One that doesn't get there may end by repeating its best geometry. For each point the listings have VASP's last cycle, its energy in eV and its stress, and then the largest force. The stress is in kbar, in the order xx, yy, zz, xy, yz, zx, and is positive in compression, so a tenth of the mean of the first three is a pressure in GPa. The unstrained cell's last point was:

```
DAV:  14    -0.114552004793E+04    0.78580E-09   -0.20905E-08  1668   0.239E-03
   1 F= -.11455200E+04 E0= -.11455200E+04  d E =-.373882E-11
  in kB      -0.42743    -0.33983    -0.48938     0.06267     0.03562     0.00764
```

The levels, in eV, are:

```
on the mesh  k = 0.0000 0.0000 0.5000  highest filled 2.3425  lowest empty 2.7770
on the mesh  k = 0.0000 0.5000 0.5000  highest filled 2.2378  lowest empty 2.6499
at an edge   k = 0.0000 0.0000 0.5000  highest filled 2.3425  lowest empty 2.7771
at an edge   k = 0.3333 0.3333 0.5000  highest filled 2.2928  lowest empty 2.7364
```

The gap is 2.6499 − 2.3425 = 0.3074 eV.

### Under pressure

At each pressure the cell and the atoms relax to the least enthalpy, E + PV. The cell keeps its atoms and whatever symmetry it has, so a transition that needs a larger or less symmetric one would not show. Space groups are those found within 0.01 Å.

At a target of 0.30 GPa the points were:

```
point 1
DAV:  29    -0.114547426608E+04    0.18341E-06   -0.28637E-06  2372   0.878E-03
   1 F= -.11454743E+04 E0= -.11454743E+04  d E =-.711682E-10
  in kB       2.69979     2.86477     2.74304     0.04403     0.00966     0.00756
  largest force 27.7 meV/Å
point 2
DAV:  12    -0.114548720193E+04   -0.25073E-07   -0.72522E-07  1844   0.103E-02
   1 F= -.11454872E+04 E0= -.11454872E+04  d E =-.548354E-11
  in kB       2.48691     2.53392     2.39994     0.07419     0.01692    -0.01976
  largest force 13.5 meV/Å
point 3
DAV:  11    -0.114548588264E+04   -0.84389E-06   -0.78655E-07  1780   0.122E-02
   1 F= -.11454859E+04 E0= -.11454859E+04  d E =-.416092E-11
  in kB       2.49964     2.59014     2.45553     0.06638     0.03469     0.00093
  largest force 5.0 meV/Å
```

The last point's cell, positions and forces are:

```
  volume of cell :     1575.67
      direct lattice vectors                 reciprocal lattice vectors
    11.664289152  0.006565798 -0.002714071     0.085760293 -0.048783650  0.004625502
     5.787522122 10.174263393 -0.000409114    -0.000064357  0.098322265 -0.038729329
     2.260403625  5.233016552 13.281318997     0.000017523 -0.000006940  0.075293479

 POSITION                                       TOTAL-FORCE (eV/Angst)
 -----------------------------------------------------------------------------------
      5.72625      5.30407     13.01455        -0.001084     -0.001952      0.000229
     12.22608      5.73609     11.15565        -0.000495      0.000139     -0.000857
     12.89141     11.49821      4.80847         0.001160     -0.001032     -0.001376
      8.40063      4.70261     11.13934         0.000305      0.001711     -0.001441
     12.78869      4.64398      5.12107         0.001504     -0.002269     -0.000046
      1.27617      0.59804      1.36628        -0.001032     -0.000056      0.001153
      4.98138      4.45108      4.72914        -0.000009     -0.000455     -0.000933
     10.09669     13.58363     11.31109        -0.000574      0.000490     -0.001553
      5.18112      7.55272     11.18876        -0.000517     -0.000244      0.000065
      9.01837      6.91892      8.06914        -0.000260      0.000512      0.000297
     10.41785      7.81896      1.58028         0.000360      0.002121      0.001856
      9.67175      3.44912      1.43226         0.000721     -0.000323      0.001532
      5.40619      1.97372      1.44718         0.001787      0.000368     -0.001695
      8.91861      4.87694      4.83116        -0.001708     -0.000873      0.001485
     17.45773     11.75156     11.01813         0.000223      0.001604     -0.000513
     14.98585      9.57482      0.59616        -0.000391      0.001273      0.000837
     13.47111     10.62546     11.22580         0.000626     -0.000548     -0.001130
      6.15763      6.30667      1.41298        -0.000559      0.000426      0.001023
      9.36189      9.17202     11.26090         0.000089     -0.000698     -0.001173
     13.79405      4.99005      1.47925        -0.000805     -0.000640      0.001332
      7.17783      8.16728      4.52782        -0.000192     -0.000818      0.000779
     15.04776      7.98150      4.24172        -0.001916     -0.000909      0.000848
      3.08491      3.30058      7.81863        -0.000057      0.001165     -0.000571
     10.97380     10.34400      7.97932         0.000839     -0.001535      0.000214
     12.82012      6.72588      8.50478         0.000116     -0.000158     -0.000022
     14.82660     10.01783      7.56862        -0.001823     -0.000481      0.000670
     10.73494      3.53112      7.98902         0.000261     -0.000301     -0.000153
      6.90501      3.48643      7.89292        -0.000435      0.002924     -0.002598
      6.92998     10.16660      7.67753         0.002007      0.000122     -0.000910
     11.35467      7.98746      5.32259        -0.000174      0.000017      0.000064
     16.71625     11.35410      4.55597        -0.000913     -0.001100     -0.000058
      9.16325     11.22129      4.73085         0.000160     -0.002054      0.000275
      5.11691      6.80854      7.41667         0.002434     -0.003872      0.001907
     10.85967     12.47299      6.37058        -0.000627      0.001510      0.003951
      5.11098      9.06434      5.99065         0.001642      0.002131     -0.000569
     10.72182      5.67736      6.45772        -0.001268      0.003806     -0.001346
      6.80552      9.53975     13.07965        -0.000283      0.001292     -0.000179
     11.06045     10.90075     13.07538         0.000079     -0.000059      0.000053
     15.25990     12.69364     12.82576         0.000812     -0.001232     -0.001448
 -----------------------------------------------------------------------------------
    total drift:                                0.001244     -0.003465     -0.004913
```

The levels, in eV, are:

```
on the mesh  k = 0.0000 0.0000 0.5000  highest filled 2.5934  lowest empty 3.0082
on the mesh  k = 0.5000 0.5000 0.5000  highest filled 2.5147  lowest empty 2.8716
at an edge   k = 0.0000 0.0000 0.5000  highest filled 2.5935  lowest empty 3.0083
at an edge   k = 0.3333 0.3333 0.5000  highest filled 2.5322  lowest empty 2.9598
```

The gap is 2.8716 − 2.5935 = 0.2781 eV.

At a target of 0.75 GPa the points were:

```
point 1
DAV:  39    -0.114528556911E+04    0.11535E-05   -0.82406E-06  3064   0.730E-03
   1 F= -.11452856E+04 E0= -.11452856E+04  d E =-.654539E-06
  in kB       7.56180     7.83304     7.58322     0.02157    -0.04466    -0.03213
  largest force 62.0 meV/Å
point 2
DAV:  11    -0.114535622950E+04    0.10538E-05   -0.10289E-05  3592   0.167E-02
   1 F= -.11453562E+04 E0= -.11453562E+04  d E =-.650156E-09
  in kB       6.80997     6.83952     6.67978     0.09886    -0.04466    -0.07911
  largest force 39.6 meV/Å
point 3
DAV:  11    -0.114534694015E+04   -0.30308E-06   -0.18803E-06  1924   0.170E-02
   1 F= -.11453469E+04 E0= -.11453469E+04  d E =-.187130E-08
  in kB       6.94723     7.02973     6.86455     0.08156     0.02398    -0.01436
  largest force 13.6 meV/Å
point 4
DAV:  11    -0.114533549711E+04   -0.75434E-06   -0.92655E-07  1876   0.118E-02
   1 F= -.11453355E+04 E0= -.11453355E+04  d E =-.164859E-08
  in kB       7.11266     7.20239     7.04041     0.07654     0.02521     0.01674
  largest force 10.3 meV/Å
point 5
DAV:   8    -0.114533755590E+04    0.14111E-05   -0.39194E-06  2324   0.140E-02
   1 F= -.11453376E+04 E0= -.11453376E+04  d E =-.888415E-09
  in kB       7.05839     7.14492     6.99449     0.06245     0.04353     0.01864
  largest force 4.2 meV/Å
point 6
DAV:  11    -0.114533992373E+04    0.53013E-07   -0.36667E-06  2280   0.111E-02
   1 F= -.11453399E+04 E0= -.11453399E+04  d E =-.241682E-09
  in kB       7.03399     7.13347     6.98370     0.04793     0.06618     0.01459
  largest force 17.3 meV/Å
point 7
DAV:  11    -0.114533970386E+04   -0.38148E-06   -0.32930E-06  1972   0.950E-03
   1 F= -.11453397E+04 E0= -.11453397E+04  d E =-.634085E-09
  in kB       7.05168     7.14244     6.98715     0.06208     0.03878     0.00600
  largest force 2.4 meV/Å
point 8
DAV:  10    -0.114534149820E+04    0.17409E-05   -0.16603E-05  3868   0.164E-02
   1 F= -.11453415E+04 E0= -.11453415E+04  d E =-.376410E-09
  in kB       7.03480     7.12996     6.96907     0.06825     0.03782    -0.00158
  largest force 7.1 meV/Å
```

The last point's cell, positions and forces are:

```
  volume of cell :     1531.32
      direct lattice vectors                 reciprocal lattice vectors
    11.547311989  0.003601627 -0.025496688     0.086626016 -0.049153801  0.004729858
     5.727008119 10.089581497 -0.035226062    -0.000116776  0.099042621 -0.038896785
     2.210405306  5.158884498 13.129396734     0.000167910  0.000170276  0.076069787

 POSITION                                       TOTAL-FORCE (eV/Angst)
 -----------------------------------------------------------------------------------
      5.64327      5.24279     12.84632        -0.002221     -0.006531      0.001837
     12.10527      5.69107     11.05363        -0.000461      0.000145     -0.000086
     12.76065     11.37218      4.69180         0.000114      0.000308     -0.000475
      8.30902      4.67028     11.00151        -0.000277     -0.000303     -0.001027
     12.63932      4.55849      5.00089         0.002803     -0.000630      0.001534
      1.24371      0.61494      1.34598        -0.001382     -0.001554     -0.000363
      4.91363      4.39663      4.63196         0.000159      0.002942     -0.001523
      9.95441     13.41759     11.11703        -0.001476     -0.000028     -0.000294
      5.06457      7.47430     11.00848        -0.001389     -0.000739     -0.000445
      8.88926      6.84824      7.96028        -0.001125      0.001305      0.000387
     10.31230      7.78883      1.55470        -0.000561     -0.001698      0.000297
      9.61774      3.41363      1.40394        -0.000646     -0.001122     -0.000323
      5.38002      1.94274      1.41537         0.000272     -0.000950      0.001296
      8.78687      4.80990      4.73847        -0.000502      0.000303     -0.000418
     17.30251     11.66992     10.85747        -0.000545      0.000052     -0.000979
     14.83204      9.53654      0.61307         0.000323     -0.000527     -0.000207
     13.33126     10.50927     11.04140         0.000896     -0.001419     -0.000805
      6.09034      6.27816      1.37840        -0.000582      0.000483      0.000855
      9.26312      9.02325     11.10360        -0.000128     -0.000572     -0.001056
     13.63313      4.92155      1.42495        -0.001143     -0.001060     -0.000254
      7.11032      8.07762      4.44157         0.000967     -0.000923     -0.000689
     14.86490      7.87024      4.11992        -0.000684     -0.000122      0.001198
      3.01020      3.26682      7.71548        -0.000519      0.001742     -0.001349
     10.83066     10.23023      7.87079         0.000522     -0.000454     -0.000470
     12.69019      6.66169      8.39954         0.000902      0.000458     -0.000845
     14.64060      9.90877      7.44859        -0.001580      0.001529      0.000650
     10.61161      3.46501      7.88802         0.000647      0.000257      0.000775
      6.82846      3.43710      7.80507         0.002514      0.002941     -0.000477
      6.84675     10.06086      7.58870         0.001316      0.000615      0.000037
     11.24396      7.91046      5.23079         0.001648      0.004225     -0.001112
     16.51951     11.24098      4.43605         0.001002      0.000952      0.001047
      9.04972     11.09001      4.60535        -0.002750      0.000072      0.000161
      5.04300      6.70533      7.30964        -0.000804      0.000329     -0.000069
     10.72430     12.34719      6.25426         0.003745      0.001438     -0.000874
      5.03602      8.96112      5.89375         0.003475      0.002593      0.002466
     10.59471      5.60681      6.35440         0.005956      0.003088      0.001072
      6.70940      9.42987     12.89384        -0.003847     -0.002704      0.001304
     10.93411     10.78545     12.89423        -0.003693     -0.003146     -0.000548
     15.09268     12.57863     12.66461        -0.000944     -0.001294     -0.000226
 -----------------------------------------------------------------------------------
    total drift:                                0.005971      0.005231      0.002244
```

The levels, in eV, are:

```
on the mesh  k = 0.0000 0.0000 0.5000  highest filled 2.9204  lowest empty 3.3124
on the mesh  k = 0.5000 0.5000 0.5000  highest filled 2.8267  lowest empty 3.1632
at an edge   k = 0.0000 0.0000 0.5000  highest filled 2.9204  lowest empty 3.3126
at an edge   k = 0.3333 0.3333 0.5000  highest filled 2.8441  lowest empty 3.2570
```

The gap is 3.1632 − 2.9204 = 0.2428 eV.

At a target of 1.50 GPa the points were:

```
point 1
DAV:  24    -0.114478028106E+04    0.26372E-07   -0.14167E-06  2016   0.947E-03
   1 F= -.11447803E+04 E0= -.11447801E+04  d E =-.450107E-03
  in kB      15.73549    16.04545    15.85714     0.02173    -0.14767    -0.07618
  largest force 107.9 meV/Å
point 2
DAV:  14    -0.114499670434E+04   -0.10811E-05   -0.17338E-06  2056   0.964E-03
   1 F= -.11449967E+04 E0= -.11449967E+04  d E =-.134862E-06
  in kB      13.93639    13.97264    13.85309     0.07455    -0.07884    -0.16426
  largest force 69.7 meV/Å
point 3
DAV:  11    -0.114495973667E+04   -0.16875E-06   -0.13349E-06  1912   0.130E-02
   1 F= -.11449597E+04 E0= -.11449597E+04  d E =-.103795E-05
  in kB      14.40508    14.51839    14.32831     0.07846     0.02361    -0.04826
  largest force 16.8 meV/Å
point 4
DAV:  11    -0.114493578880E+04   -0.37255E-06   -0.96821E-07  1848   0.125E-02
   1 F= -.11449358E+04 E0= -.11449358E+04  d E =-.761089E-06
  in kB      14.60462    14.72533    14.53843     0.06805     0.00790    -0.00644
  largest force 13.0 meV/Å
point 5
DAV:  11    -0.114494246047E+04   -0.59688E-07   -0.88119E-07  1788   0.138E-02
   1 F= -.11449425E+04 E0= -.11449425E+04  d E =-.493446E-06
  in kB      14.56365    14.65444    14.49944     0.06281     0.04410     0.01059
  largest force 7.6 meV/Å
```

The last point's cell, positions and forces are:

```
  volume of cell :     1474.21
      direct lattice vectors                 reciprocal lattice vectors
    11.390209614 -0.012265054 -0.052493583     0.087763782 -0.049586704  0.004877981
     5.635314866  9.966747999 -0.073466688    -0.000072633  0.100086151 -0.039145198
     2.141830273  5.064183398 12.944092396     0.000355506  0.000366964  0.077052926

 POSITION                                       TOTAL-FORCE (eV/Angst)
 -----------------------------------------------------------------------------------
      5.53139      5.13743     12.64242         0.000119     -0.004810     -0.003561
     11.93590      5.60937     10.92918         0.000543      0.002734      0.000705
     12.57905     11.20771      4.55243         0.001078      0.000137     -0.000094
      8.18507      4.60398     10.83578        -0.000352      0.000174      0.000782
     12.46210      4.46969      4.86237        -0.002075      0.000941     -0.000156
      1.20171      0.60731      1.32020         0.000205      0.000077      0.000180
      4.83333      4.34011      4.50949        -0.000106     -0.001362     -0.000040
      9.75344     13.17426     10.88189         0.000308      0.000722      0.000478
      4.90119      7.34550     10.79189         0.001131      0.001141      0.001228
      8.71043      6.74380      7.82450         0.000877      0.000013     -0.001555
     10.15632      7.70747      1.53281        -0.000398     -0.000042     -0.001137
      9.51232      3.33181      1.36950        -0.000816      0.000760     -0.000003
      5.33608      1.89175      1.38090        -0.000555     -0.000436     -0.001381
      8.63332      4.72618      4.61700        -0.000473     -0.001753      0.001582
     17.06010     11.52107     10.65582        -0.000050     -0.000176      0.000761
     14.61694      9.43892      0.62517        -0.000657      0.000185     -0.000694
     13.12018     10.32209     10.82287         0.000554     -0.004339      0.002000
      5.97926      6.22997      1.33043         0.000863      0.000270     -0.001179
      9.11257      8.81139     10.91109        -0.000850      0.001063      0.000989
     13.40404      4.79228      1.35751        -0.000194      0.000597      0.000124
      7.01096      7.95288      4.34759        -0.000423     -0.000054      0.001225
     14.61496      7.73333      3.97640         0.000257     -0.000247     -0.000720
      2.92112      3.23781      7.58661         0.000266     -0.000168      0.001120
     10.63103     10.08606      7.74406         0.000079      0.000195     -0.000582
     12.50560      6.58319      8.27615         0.000583      0.000395      0.000875
     14.39147      9.77672      7.31025         0.000727     -0.000275     -0.000470
     10.45873      3.38013      7.76063        -0.002267     -0.000364      0.000171
      6.73304      3.38591      7.69452         0.000395      0.002125     -0.003403
      6.73836      9.91314      7.49313        -0.001063     -0.000102      0.000870
     11.09146      7.82333      5.12711        -0.001728     -0.003407      0.000374
     16.27217     11.09084      4.30720         0.000856      0.000208      0.000297
      8.88468     10.92783      4.45620         0.001993      0.001696      0.000400
      4.91723      6.57768      7.18367        -0.000207     -0.000500      0.000973
     10.54280     12.18124      6.11048        -0.001396      0.000979     -0.004141
      4.93340      8.83148      5.78982        -0.000341      0.001160      0.000101
     10.43868      5.52047      6.22972         0.005288      0.003665      0.003993
      6.56402      9.26715     12.66621        -0.000725      0.000204      0.001790
     10.73995     10.60696     12.68061        -0.000845     -0.001184     -0.001413
     14.84423     12.38512     12.46949        -0.000600     -0.000222     -0.000490
 -----------------------------------------------------------------------------------
    total drift:                                0.004237     -0.006254     -0.001089
```

The levels, in eV, are:

```
on the mesh  k = 0.0000 0.0000 0.5000  highest filled 3.3776  lowest empty 3.7327
on the mesh  k = 0.5000 0.5000 0.5000  highest filled 3.2582  lowest empty 3.5584
at an edge   k = 0.0000 0.0000 0.5000  highest filled 3.3777  lowest empty 3.7327
at an edge   k = 0.3333 0.3333 0.5000  highest filled 3.2743  lowest empty 3.6639
```

The gap is 3.5584 − 3.3777 = 0.1807 eV.

Together, the points are:

| pressure (GPa) | volume (Å³/atom) | energy (meV/atom) | a, b, c (Å) | space group | gap (eV) | Bi–I (Å) | Sb–I (Å) | W–I (Å) |
| --- | --- | --- | --- | --- | --- | --- | --- | --- |
| 0.000 | 41.319 | 0.00 | 11.7550, 11.7875, 14.5921 | P1 | 0.307 | 3.1207 | 3.0310 | 2.6985 |
| 0.295 | 40.402 | 0.88 | 11.6643, 11.7052, 14.4529 | P1 | 0.278 | 3.1134 | 3.0244 | 2.6958 |
| 0.749 | 39.265 | 4.58 | 11.5473, 11.6017, 14.2787 | P1 | 0.243 | 3.1038 | 3.0155 | 2.6919 |
| 1.504 | 37.800 | 14.81 | 11.3903, 11.4498, 14.0635 | P1 | 0.181 | 3.0900 | 3.0042 | 2.6855 |

By 1.50 GPa the crystal's lengths have changed by -2.92% on average, and its mean bond lengths by -0.98% for Bi–I, -0.88% for Sb–I and -0.48% for W–I. The columns of bonds follow the same pairs of atoms at every pressure, those that at rest are within 1.2 times an atom's nearest distance and under 1 Å longer than the sum of the covalent radii, or else under 1.1 times that sum, counting only a cation's distances to anions. No kind of bond shortens nearly as much as the cell, so the volume is lost largely by bending or from the spaces between the polyhedra.

The Birch–Murnaghan equation of third order is P = (3K/2)(x⁷ − x⁵)[1 + (3/4)(K′ − 4)(x² − 1)], with x = (V₀/V)^(1/3). With V₀ held at 41.319 Å³/atom, a fit to 4 points gives K = 12.08 ± 0.05 GPa and K′ = 7.72 ± 0.11, where the error bars are the standard errors of the fit. It returns the pressures 0.000 0.296 0.748 1.505 GPa, and misses none by more than 0.001. A single crystal under pressure has the same stress everywhere, so K should equal Reuss's bound from the elastic tensor, which is 11.9 GPa.

The parabola through the three points nearest to zero pressure gives the gap a slope of -108.0 ± 18.1 meV/GPa. Against the logarithm of the volume the slope, which is the gap's deformation potential, is +1.33 ± 0.23 eV. The error bar is the largest change as further points join the fit.

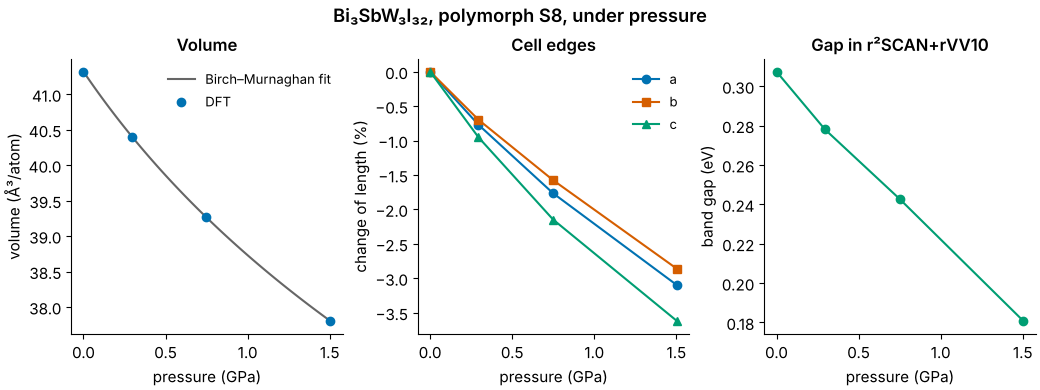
The volume of polymorph S8 against pressure (left), and the change in its cell's edges (middle) and its gap in DFT (right). That is the conventional P1 cell of these runs, whose a, b and c at rest are 11.75, 11.79 and 14.59 Å. At 1.50 GPa the volume is 8.5% smaller than at rest.

### As a strained film

The (0 0 1) planes are the lattice's most widely spaced, with the normal (0.00, 0.00, 1.00), and are the one orientation tried for a film. That plane is stretched or squeezed equally in all directions, as a substrate would hold it, with a positive misfit for a stretch, while the atoms, the thickness and the tilt of the cell's third axis relax. The cell is bulk crystal, with no surface or interface.

At a misfit of -2.0% the points were:

```
point 1
DAV:  21    -0.114537718364E+04   -0.35849E-07   -0.75056E-07  1796   0.980E-03
   1 F= -.11453772E+04 E0= -.11453772E+04  d E =-.389396E-05
  in kB       5.58818     5.54618    -0.97850     0.19215    -0.02693    -0.00270
  largest force 76.5 meV/Å
point 2
DAV:  12    -0.114538645073E+04    0.10447E-05   -0.24397E-06  2224   0.122E-02
   1 F= -.11453865E+04 E0= -.11453865E+04  d E =-.111906E-05
  in kB       6.11265     6.07499    -0.53354    -0.23319     0.03771    -0.02320
  largest force 49.5 meV/Å
point 3
DAV:   9    -0.114538860674E+04    0.16863E-05   -0.55232E-06  2496   0.123E-02
   1 F= -.11453886E+04 E0= -.11453886E+04  d E =-.800515E-06
  in kB       6.25829     6.20654    -0.48616    -0.13769     0.04522     0.00806
  largest force 11.3 meV/Å
point 4
DAV:   8    -0.114538886505E+04    0.21538E-06   -0.24126E-06  2168   0.131E-02
   1 F= -.11453889E+04 E0= -.11453889E+04  d E =-.607468E-06
  in kB       6.18017     6.15122    -0.51810    -0.13737     0.03586     0.00545
  largest force 6.0 meV/Å
point 5
DAV:   9    -0.114538888918E+04    0.10228E-05   -0.13200E-05  3916   0.127E-02
   1 F= -.11453889E+04 E0= -.11453889E+04  d E =-.281181E-06
  in kB       6.09711     6.10824    -0.54484    -0.11178     0.03875     0.02293
  largest force 9.4 meV/Å
```

The last point's cell, positions and forces are:

```
  volume of cell :     1564.87
      direct lattice vectors                 reciprocal lattice vectors
    11.519641171  0.010565991  0.056140226     0.086834380 -0.049485292  0.003953787
     5.719616676 10.036419050 -0.001071308     0.000092283  0.099580518 -0.037677697
     2.301570870  5.120396454 13.538622867    -0.000360066  0.000213079  0.073843380

 POSITION                                       TOTAL-FORCE (eV/Angst)
 -----------------------------------------------------------------------------------
      5.71258      5.15046     13.28152        -0.002409     -0.003512      0.001702
     12.14840      5.65285     11.36604         0.000437      0.000553      0.002050
     12.75483     11.31068      4.92884        -0.004202      0.002070     -0.003078
      8.33765      4.56720     11.34560         0.000500      0.000404      0.000030
     12.72043      4.58708      5.31290        -0.000879      0.001502     -0.001615
      1.25624      0.55108      1.42457        -0.000335     -0.000321     -0.000652
      4.99012      4.42431      4.85036         0.000847     -0.004285     -0.001435
     10.00975     13.29852     11.56511        -0.000296      0.000532      0.001313
      5.14538      7.38340     11.45235         0.001055     -0.001205      0.000044
      8.90751      6.80920      8.24016         0.003838     -0.002585      0.001097
     10.32015      7.69522      1.62366         0.000392      0.000404     -0.000110
      9.53396      3.36688      1.53684        -0.000254      0.001106     -0.000731
      5.33504      1.90526      1.49596         0.000420      0.000642      0.001148
      8.86938      4.74378      5.00749         0.009387      0.000552      0.000329
     17.35428     11.51597     11.27385         0.000188      0.000706     -0.000830
     14.81068      9.45259      0.55582         0.000404     -0.000533     -0.001840
     13.37801     10.34118     11.48839         0.000475      0.000522     -0.000203
      6.07768      6.21970      1.45491        -0.000537      0.000122     -0.000773
      9.32961      8.94073     11.53120        -0.000526     -0.000084      0.000183
     13.60147      4.94078      1.56350        -0.000940     -0.000680      0.001085
      7.13171      8.01829      4.64541        -0.005179      0.003313      0.000897
     14.87848      7.88049      4.40371         0.002783      0.004657      0.002525
      3.10056      3.33196      7.98376         0.007481     -0.001917      0.000558
     10.82592     10.20674      8.14319         0.002665      0.003176      0.001986
     12.69863      6.69439      8.72580        -0.001887     -0.000483     -0.002077
     14.64505      9.93108      7.72857         0.006542     -0.003369      0.002179
     10.68566      3.46608      8.20697         0.000857      0.005417      0.000098
      6.89439      3.43783      8.02611        -0.001195     -0.003671      0.001077
      6.89062     10.06160      7.78113        -0.002834     -0.002287      0.000566
     11.22312      7.89349      5.47876        -0.000784     -0.006067     -0.001087
     16.56161     11.23306      4.71137         0.000136      0.000098     -0.001604
      9.03074     11.11404      4.87291         0.003907      0.003612     -0.002018
      5.07009      6.72853      7.57472        -0.003776      0.004781      0.002437
     10.76283     12.31120      6.50600        -0.002430      0.004363     -0.001114
      5.07335      8.94995      6.10820        -0.000364     -0.000710     -0.001479
     10.64286      5.58589      6.64204        -0.006311     -0.000312     -0.000205
      6.78925      9.34629     13.35763        -0.001898     -0.002030     -0.001093
     11.00203     10.66901     13.36828        -0.004740     -0.004388      0.001057
     15.14209     12.45475     13.06676        -0.000537     -0.000092     -0.000418
 -----------------------------------------------------------------------------------
    total drift:                                0.010870      0.006787      0.002338
```

The levels, in eV, are:

```
on the mesh  k = 0.0000 0.0000 0.5000  highest filled 2.7204  lowest empty 3.0627
on the mesh  k = 0.0000 0.5000 0.5000  highest filled 2.5422  lowest empty 2.9099
at an edge   k = 0.0000 0.0000 0.5000  highest filled 2.7203  lowest empty 3.0623
at an edge   k = 0.3333 0.3333 0.5000  highest filled 2.6345  lowest empty 3.0066
```

The gap is 2.9099 − 2.7204 = 0.1895 eV.

At a misfit of +2.0% the points were:

```
point 1
DAV:  24    -0.114521367289E+04    0.14627E-05   -0.60643E-06  2912   0.115E-02
   1 F= -.11452137E+04 E0= -.11452137E+04  d E =-.414334E-11
  in kB     -15.03847   -15.33688    -9.75244     0.17386     0.26514     0.24576
  largest force 472.8 meV/Å
point 2
DAV:  12    -0.114542050530E+04    0.49540E-06   -0.25782E-06  2352   0.101E-02
   1 F= -.11454205E+04 E0= -.11454205E+04  d E =-.812184E-19
  in kB      -3.82298    -3.54855     0.59243     0.17386     0.08260    -0.03468
  largest force 92.7 meV/Å
point 3
DAV:  11    -0.114542759706E+04    0.14733E-05   -0.42411E-06  2488   0.110E-02
   1 F= -.11454276E+04 E0= -.11454276E+04  d E =-.553000E-19
  in kB      -5.17826    -5.01941    -0.55751     0.15296     0.07222     0.00034
  largest force 10.9 meV/Å
point 4
DAV:  11    -0.114542927980E+04   -0.83957E-06   -0.18103E-06  1896   0.152E-02
   1 F= -.11454293E+04 E0= -.11454293E+04  d E =-.487686E-20
  in kB      -5.25395    -5.00491    -0.60135     0.19531     0.02654    -0.00495
  largest force 13.9 meV/Å
point 5
DAV:  10    -0.114543145531E+04    0.10223E-05   -0.17848E-05  4556   0.134E-02
   1 F= -.11454315E+04 E0= -.11454315E+04  d E =-.365749E-22
  in kB      -5.12034    -4.83874    -0.61788     0.26016     0.01161     0.02961
  largest force 7.0 meV/Å
point 6
DAV:  12    -0.114543330053E+04   -0.56161E-06   -0.27729E-06  2224   0.119E-02
   1 F= -.11454333E+04 E0= -.11454333E+04  d E =-.101310E-25
  in kB      -4.83869    -4.47085    -0.44509     0.35529     0.00500     0.03555
  largest force 11.8 meV/Å
point 7
DAV:   9    -0.114543329338E+04    0.11642E-05   -0.52861E-06  2852   0.110E-02
   1 F= -.11454333E+04 E0= -.11454333E+04  d E =-.123063E-24
  in kB      -4.83231    -4.55244    -0.45957     0.34101     0.03009     0.00670
  largest force 4.9 meV/Å
point 8
DAV:   9    -0.114543357639E+04    0.49285E-06   -0.26875E-06  2088   0.863E-03
   1 F= -.11454336E+04 E0= -.11454336E+04  d E =-.388115E-25
  in kB      -4.76979    -4.54361    -0.50027     0.37490     0.01916     0.00220
  largest force 11.7 meV/Å
point 9
DAV:   9    -0.114543365660E+04   -0.15533E-05   -0.10597E-06  1820   0.107E-02
   1 F= -.11454337E+04 E0= -.11454337E+04  d E =-.375792E-25
  in kB      -4.80156    -4.53994    -0.46468     0.36597     0.01848     0.01520
  largest force 5.1 meV/Å
```

The last point's cell, positions and forces are:

```
  volume of cell :     1656.54
      direct lattice vectors                 reciprocal lattice vectors
    11.990105346  0.011210094 -0.000753075     0.083446919 -0.047597157  0.005027071
     5.952964685 10.445939874  0.087621625    -0.000092356  0.096116497 -0.039686025
     2.328690636  5.485148562 13.279188318     0.000005342 -0.000636916  0.075567958

 POSITION                                       TOTAL-FORCE (eV/Angst)
 -----------------------------------------------------------------------------------
      5.90753      5.66033     13.03596        -0.000928     -0.002913     -0.000233
     12.52069      5.88609     11.13566         0.000138      0.000054      0.000073
     13.29415     11.90283      4.92960         0.000355     -0.000441     -0.000116
      8.62453      4.94690     11.16391        -0.001164     -0.000153      0.000366
     13.05534      4.74235      5.15291         0.000829     -0.001617      0.001485
      1.36474      0.70267      1.36063        -0.000267      0.000332      0.000048
      5.06586      4.50628      4.81578         0.000318     -0.000232      0.000883
     10.43329     14.25536     11.40821         0.000065      0.002258      0.000823
      5.43753      7.93845     11.23590        -0.000423      0.001369      0.000178
      9.40755      7.18258      8.12389        -0.000210     -0.001863     -0.001947
     10.65403      8.05420      1.61717        -0.001318     -0.000591     -0.000497
      9.83104      3.67147      1.39811        -0.000819      0.000394     -0.001966
      5.54127      2.16225      1.45273         0.000997      0.000666     -0.000373
      9.14379      5.15408      4.85600         0.000838     -0.001400      0.002444
     17.80859     12.18047     11.07982        -0.000274      0.001280      0.000190
     15.35981      9.78761      0.67344        -0.000811      0.000971     -0.000134
     13.78378     11.17502     11.29977         0.000635     -0.000320     -0.000099
      6.31743      6.50509      1.46561         0.001334     -0.000398     -0.001016
      9.53850      9.80518     11.24483         0.000080      0.000316     -0.000711
     14.21885      5.19998      1.52791         0.000111      0.001103     -0.000194
      7.38211      8.48292      4.54587         0.000707      0.000155      0.000838
     15.55567      8.15392      4.32445         0.000209     -0.001603      0.000196
      9.15594     13.65192      7.95710        -0.001076     -0.001236     -0.001151
     11.43306     10.58820      8.02741         0.002225      0.000874      0.000443
     13.20567      6.77241      8.47181        -0.000294     -0.000747     -0.000057
     15.31343     10.17188      7.63124        -0.000109      0.000139     -0.000915
     10.92051      3.68788      7.96479         0.000291     -0.000175      0.000917
      7.03710      3.57130      7.95454         0.001420      0.000105     -0.000692
      7.08983     10.45544      7.72124         0.000673      0.000233     -0.000579
     11.73160      8.15108      5.33082         0.000714      0.000158     -0.000077
     17.14200     11.60207      4.60739         0.000063      0.000151     -0.000744
      9.56438     11.45755      4.83499        -0.000365     -0.001388      0.000164
      5.42371      7.01796      7.44237         0.000113      0.000068      0.000197
     11.19879     12.78156      6.50744        -0.000946      0.003284     -0.003494
      5.29448      9.30412      6.01676        -0.001086      0.001800     -0.000244
     11.00161      5.86398      6.47252        -0.002421     -0.000418      0.004431
      6.99581      9.99822     13.13471        -0.000664      0.000270      0.001404
     11.32275     11.43201     13.11301        -0.000207      0.000248      0.001129
     15.64746     13.17411     12.90000         0.001264     -0.000732     -0.000971
 -----------------------------------------------------------------------------------
    total drift:                               -0.007050      0.003327      0.000564
```

The levels, in eV, are:

```
on the mesh  k = 0.0000 0.0000 0.0000  highest filled 2.0015  lowest empty 2.5351
on the mesh  k = 0.0000 0.5000 0.5000  highest filled 1.9705  lowest empty 2.4439
at an edge   k = 0.0000 0.0000 0.5000  highest filled 1.9900  lowest empty 2.5386
at an edge   k = 0.3333 0.3333 0.5000  highest filled 1.9842  lowest empty 2.5157
```

The gap is 2.4439 − 2.0015 = 0.4424 eV.

The stress that the unstrained cell keeps does work on any strain, which would favour one sign. So the strain energy is the energy less V₀ σ₀:ε, where ε is the whole strain of the relaxed cell. Together, the points are:

| misfit (%) | energy (meV/atom) | strain energy (meV/atom) | from the elastic tensor (meV/atom) | mean tension in the plane (GPa) | strain along the normal (%) | space group | gap (eV) |
| --- | --- | --- | --- | --- | --- | --- | --- |
| -2.0 | 3.36 | 3.20 | 2.82 | -0.650 | 1.11 | P1 | 0.190 |
| 0.0 | 0.00 | 0.00 | 0.00 | 0.000 | 0.00 | P1 | 0.307 |
| 2.0 | 2.22 | 2.39 | 2.82 | 0.430 | -1.19 | P1 | 0.442 |

The elastic tensor gives this plane a biaxial modulus M of 27.4 GPa, an energy of M e² per volume, and a strain along the normal of -0.56 e. The strain energies depart from that as the response stops being linear.

A strain can split a band edge or change which band it is, so the gap's slope is given for each side, from the unstrained point and the nearest other. For each 1% by which the misfit rises it is +59 meV when squeezed and +68 meV when stretched.

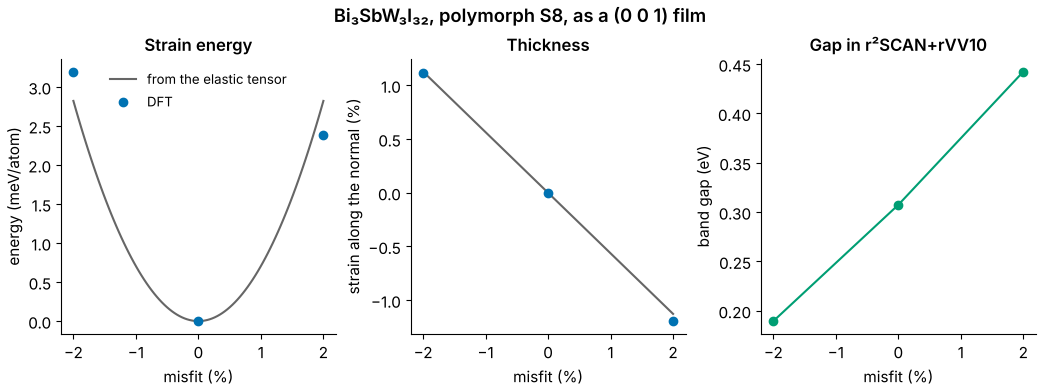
The strain energy of polymorph S8 when its (0 0 1) plane is stretched or squeezed equally in all directions (left), and its strain along the normal (middle) and its gap in DFT (right). The grey lines are what the elastic tensor predicts.

### How far to trust it

The error bars are those of the fits, and leave out the functional's error and the effect of temperature. These runs follow this polymorph alone, in its own cell and symmetry, so they would miss most transitions. These gaps are those of r²SCAN+rVV10, which are usually too small, so their changes mean more than their sizes.
